# Inelastic neutron scattering: NaInAgHgO2, polymorph S179

The nominal charges in NaInAgHgO2 are Na +1, In +1, Ag +1, Hg +1 and O -2.

The phonons here are calculated in the learned interatomic potential that was used for the structure search.

A neutron that creates a phonon loses that phonon's energy, so the scattering at each momentum transfer Q maps the spectrum. For one mode of angular frequency ω and eigenvector e, the strength is |Σ b·exp(−Q·U·Q/2)·(Q·e)/√m|²·(n + 1)·ħ/(2ω). Σ runs over the primitive cell's N atoms, b is the natural element's coherent scattering length in pymatgen's table, U the atom's mean square displacement, m its mass and n the mode's occupation. The dynamical matrix is taken at Q with the atoms' positions in its phases, so e already holds the phase factor through which the atoms interfere. S(Q, E) is the sum of the strengths in an energy bin, averaged over the directions of Q, and divided by N and by the bin's width. Modes under 0.1 THz are left out.

## Polymorph S179

The phonons are the learned potential's, from a supercell of 2688 atoms. In each of 40 shells of Q, 0.25 1/Å thick, 100 vectors were drawn at random. The table gives S(Q, E) in thousandths of fm² per meV and atom, averaged over ranges of Q in 1/Å. Empty rows are skipped. Below the optical modes the scattering comes from few of the vectors, and is the least sure. Warming fills the low modes, but its thermal factor also weakens every one-phonon line, so the warm spectrum can lie under the cold one at high energies.

| Energy (meV) | 20 K, Q 0 to 2 | 20 K, Q 2 to 4 | 20 K, Q 4 to 6 | 20 K, Q 6 to 8 | 20 K, Q 8 to 10 | 300 K, Q 2 to 10 |
| --- | --- | --- | --- | --- | --- | --- |
| 0.0 to 1.9 | 1.7 | 51.2 | 117.9 | 253.9 | 355.0 | 604.9 |
| 1.9 to 3.8 | 5.5 | 125.5 | 284.3 | 524.7 | 840.5 | 970.7 |
| 3.8 to 5.7 | 9.6 | 95.8 | 261.0 | 468.3 | 692.2 | 615.9 |
| 5.7 to 7.6 | 7.9 | 60.5 | 159.5 | 277.4 | 425.6 | 313.3 |
| 7.6 to 9.5 | 5.7 | 34.0 | 88.5 | 156.1 | 222.1 | 148.3 |
| 9.5 to 11.4 | 3.3 | 21.5 | 53.8 | 99.5 | 159.1 | 100.6 |
| 11.4 to 13.3 | 2.2 | 15.7 | 35.2 | 65.2 | 106.4 | 69.5 |
| 13.3 to 15.2 | 1.1 | 10.9 | 26.4 | 57.7 | 82.9 | 64.2 |
| 15.2 to 17.2 | 1.1 | 8.8 | 23.3 | 44.0 | 67.3 | 46.6 |
| 17.2 to 19.1 | 1.2 | 11.4 | 21.8 | 40.8 | 65.4 | 41.0 |
| 19.1 to 21.0 | 0.7 | 9.5 | 23.5 | 40.2 | 64.7 | 43.2 |
| 21.0 to 22.9 | 0.8 | 7.3 | 18.4 | 33.2 | 52.0 | 33.8 |
| 22.9 to 24.8 | 0.8 | 7.0 | 18.4 | 35.3 | 51.9 | 32.3 |
| 24.8 to 26.7 | 0.6 | 3.7 | 9.0 | 14.7 | 23.7 | 14.1 |
| 26.7 to 28.6 | 1.1 | 7.1 | 17.1 | 31.0 | 46.3 | 26.9 |
| 28.6 to 30.5 | 1.2 | 5.9 | 14.8 | 27.5 | 37.6 | 22.3 |
| 30.5 to 32.4 | 0.9 | 4.2 | 11.0 | 19.3 | 30.0 | 16.9 |
| 32.4 to 34.3 | 0.3 | 1.2 | 2.9 | 5.7 | 8.9 | 4.8 |
| 34.3 to 36.2 | 0.1 | 0.1 | 0.5 | 0.4 | 0.9 | 0.5 |
| 40.0 to 41.9 | 0.1 | 7.6 | 17.9 | 30.6 | 46.7 | 27.1 |
| 41.9 to 43.8 | 0.4 | 10.8 | 26.8 | 48.4 | 73.4 | 41.2 |
| 43.8 to 45.7 | 1.0 | 14.1 | 37.7 | 74.6 | 102.0 | 57.4 |
| 45.7 to 47.7 | 1.2 | 12.8 | 33.1 | 65.6 | 94.8 | 50.9 |
| 47.7 to 49.6 | 0.9 | 9.6 | 25.1 | 45.9 | 70.6 | 37.1 |
| 49.6 to 51.5 | 0.9 | 8.2 | 23.5 | 44.5 | 61.7 | 33.4 |
| 51.5 to 53.4 | 1.3 | 8.0 | 24.0 | 37.2 | 56.5 | 30.0 |
| 53.4 to 55.3 | 1.2 | 7.0 | 20.1 | 34.2 | 52.2 | 26.7 |
| 55.3 to 57.2 | 1.5 | 6.5 | 18.0 | 33.9 | 48.9 | 24.9 |
| 57.2 to 59.1 | 1.0 | 4.6 | 11.8 | 21.7 | 30.9 | 15.9 |
| 59.1 to 61.0 | 2.0 | 7.7 | 22.2 | 38.7 | 54.5 | 28.3 |
| 61.0 to 62.9 | 1.3 | 5.7 | 15.3 | 26.2 | 39.3 | 19.5 |
| 62.9 to 64.8 | 1.2 | 4.8 | 12.8 | 23.5 | 35.1 | 17.1 |
| 64.8 to 66.7 | 1.8 | 7.5 | 17.1 | 32.4 | 49.0 | 23.9 |
| 66.7 to 68.6 | 1.4 | 5.5 | 13.5 | 23.2 | 40.9 | 18.5 |
| 68.6 to 70.5 | 0.4 | 1.7 | 4.6 | 6.5 | 11.2 | 5.3 |
| 70.5 to 72.4 | 0.2 | 0.7 | 2.1 | 3.1 | 6.3 | 2.6 |
| 72.4 to 74.3 | 0.1 | 0.4 | 0.5 | 1.5 | 2.4 | 1.0 |

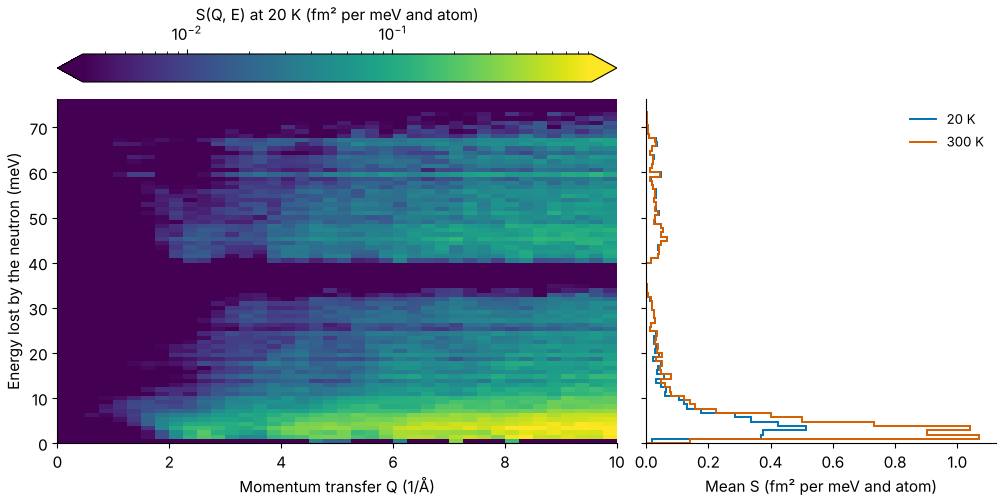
The coherent one-phonon scattering by a powder of S179 at 20 K (left, on a logarithmic scale), and its mean over Q from 2 to 10 1/Å at two temperatures (right). The speckle comes from sampling 100 vectors in each shell of Q.

These are the peaks of the mean spectrum at 20 K. A peak is a bin, 0.95 meV wide, that stands over three combined standard errors above the dip between it and any higher one. The search starts after the first bin that lies wholly above 0.1 THz, and at most the ten highest are listed.

| Energy (meV) | THz | S (fm² per meV and atom) | Standard error of S over ten batches of directions |
| --- | --- | --- | --- |
| 3.3 | 0.81 | 0.5136 | ±0.0072 |
| 14.8 | 3.57 | 0.0562 | ±0.0014 |
| 17.6 | 4.26 | 0.0465 | ±0.0016 |
| 19.5 | 4.72 | 0.0412 | ±0.0013 |
| 24.3 | 5.88 | 0.0304 | ±0.0006 |
| 45.3 | 10.95 | 0.0664 | ±0.0022 |
| 51.0 | 12.33 | 0.0406 | ±0.0019 |
| 55.8 | 13.48 | 0.0313 | ±0.0013 |
| 59.6 | 14.40 | 0.0490 | ±0.0019 |
| 66.2 | 16.02 | 0.0335 | ±0.0013 |

## Limits

As a test, six supercells were drawn from the harmonic phonons' own distribution of displacements, with zero-point motion. This is the rms force that the harmonic constants miss in them, as a share of the whole, at the first of 100, 300 and 600 K where it passes 40%. The test's supercell is smaller than the phonons', and has harmonic constants of its own. A large share need not shift an element's mean frequency much.

| T (K) | All atoms of S179 | O | Na | Ag | In | Hg |
| --- | --- | --- | --- | --- | --- | --- |
| 300 | 32% | 23% | 29% | 59% | 23% | 51% |
| 600 | 52% | 32% | 36% | 77% | 31% | 77% |

The bars cover the sampling alone. Incoherent scattering, absorption, scattering by several phonons and the modes' widths are left out, as is which Q and E an instrument can reach. In S179 52% of the rms force at 600 K isn't harmonic, so its values at that temperature and above are rough. For Ag in S179 59% of the rms force isn't harmonic at 300 K, so that element's motion is rough from there. No separate long-range electric term is added to the phonons, so the splitting of longitudinal from transverse optical modes is missing at Γ and rough near it. Neutrons are strongly absorbed by natural Hg and In, and that absorption is left out.
